# Polymorphs under pressure: RbXeF3, polymorph S2

DFT here is VASP in r²SCAN+rVV10.

The nominal charges in RbXeF3 are Rb +1, Xe +2 and F -1.

## The polymorphs of RbXeF3 under pressure

Pressure favours the denser polymorph, since its free energy rises at a rate equal to its volume. All are counted from S2, which has the lowest free energy at 300 K among those calculated in DFT, though it need not have the lowest static energy. To first order, one that lies ΔF above it and differs in volume by ΔV overtakes it at P = −ΔF/ΔV, where one GPa times one Å³ is 6.2415 meV. The static energy ΔE gives a second estimate, without vibrations or the orderings' entropy.

No new runs are needed for this. A static energy is that of the polymorph's lowest state, as it was relaxed for the ranking in r²SCAN+rVV10, with no spin–orbit coupling, and a volume is the mean over its states by their shares at 300 K. The free energies are those of the polymorphs' ranking, which adds the learned potential's harmonic vibrations and the orderings' entropy to DFT's energies. A relaxation settles a volume only roughly, so a ΔV within a chosen 0.5%, here 0.103 Å³/atom, is taken to leave the crossing unresolved.

| polymorph | volume (Å³/atom) | ΔV (Å³/atom) | ΔF at 300 K (meV/atom) | static ΔE (meV/atom) | crossing at 300 K (GPa) | static crossing (GPa) |
| --- | --- | --- | --- | --- | --- | --- |
| S2 | 20.598 | 0.000 | 0.00 | 0.00 | — | — |
| S1 | 21.354 | +0.756 | +5.67 | +6.83 | none | none |
| S3 | 21.239 | +0.641 | +5.78 | +6.98 | none | none |
| S5 | 21.358 | +0.760 | +7.03 | +8.50 | none | none |
| S6 | 21.548 | +0.950 | +8.59 | +10.11 | none | none |
| S7 | 21.601 | +1.003 | +9.78 | +11.64 | none | none |
| S11 | 21.898 | +1.300 | +9.97 | +15.49 | none | none |
| S8 | 21.519 | +0.921 | +11.64 | +14.06 | none | none |
| S20 | 22.151 | +1.553 | +11.88 | +19.03 | none | none |
| S37 | 21.777 | +1.179 | +11.99 | +19.37 | none | none |
| S49 | 22.378 | +1.780 | +12.98 | +22.08 | none | none |
| S52 | 22.387 | +1.789 | +13.59 | +21.89 | none | none |

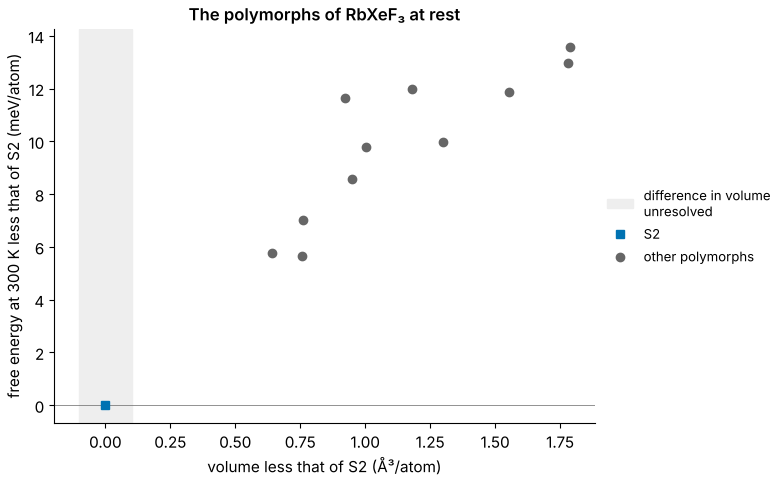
Each polymorph's free energy at 300 K against its static volume, both counted from those of S2. Pressure favours the points to the left.

First order neglects that two polymorphs may compress differently, so it holds only at a pressure that is small beside the bulk modulus. That of S2 is 22.3 GPa, and the order is followed to a fifth of it, 4.5 GPa. No polymorph that is more than 0.5% denser overtakes S2 at 300 K up to 4.5 GPa.

### How far to trust it

The thermal terms are the learned potential's and harmonic, which is poor for a polymorph with soft modes, and nothing here measures their error. The volumes are static ones at rest, so thermal expansion is left out. Only polymorphs that were calculated in DFT are compared, so a denser one that is high at rest would be missed, and so would decomposition into other compounds.
